# Valence photoemission: Fr3Pd5, polymorph S53

Fr3Pd5 is treated as an alloy, with no charges.

An X-ray ejects a valence electron from close to a nucleus, where its orbital is much as in the free atom. So the spectrum is the density of filled states, with each element's s, p, d and f parts weighted by that atomic shell's cross-section: I(E) = Σ (σ/s) × D(E), with s the share that is explained below. The weights fall at different rates as the photons harden, so two photon energies tell the orbitals apart.

The states are from r²SCAN, at a cutoff of 500 eV, on the structure that r²SCAN+rVV10 relaxed, and are repeated in LAK, a meta-GGA of another design, for an error bar. Their energies are Kohn–Sham levels, which put localised bands at too small a binding energy. Spin–orbit splitting, satellites, lifetimes and the angle of emission are left out. Spectra are broadened to 0.6 eV at half height.

A cross-section is for a whole electron, while D(E) counts only the part of each state that lies inside the atoms' spheres. So each cross-section is divided by the share of the free atom's orbital that lies inside the same sphere. That is rough where the share is small, as for a cation's empty outer shells.

Nothing bound by more than 34 eV is shown.

Polymorph S53, in its structure S27, has the space group P1 and 16 atoms in its cell. Taken as metals: Fr3Pd5, Fr2Pd3, Pd.

For reference, Fr2Pd3 and Pd are relaxed in the same way and put through the same calculation. They made up the lowest mixture of competing phases at 0 K in the learned potential of the structure search. DFT may favour another mixture, so a sample that split could hold other phases, with other spectra.

The cross-sections are calculated for free atoms in their ground configurations, in the Hartree–Fock–Slater model, without relativity. For each electron of a shell l they are σ = (4π²αω/3)[l R(l − 1)² + (l + 1) R(l + 1)²]/(2l + 1), with R the radial dipole integral to the continuum. Each orbital is given the cross-section of the element's outermost shell of that kind. Where the filled s or p shell beneath is in the valence too, states within 6 eV of that deep band's peak are given the deep shell's cross-section instead. A d or f part with no such shell in the valence is mostly the neighbours' tails, and gets no weight.

| Shell | Level in the free atom (eV) | Barns per electron at 1.5 keV | Barns per electron at 6 keV | Radius set for the sphere (Å) | Share inside it |
| --- | --- | --- | --- | --- | --- |
| Pd 5s | -5.5 | 189 | 12.7 | 1.39 | 0.24 |
| Pd 5p | -3.1 | 56.7 | 2.26 | 1.39 | 0.0542 |
| Pd 4d | -8.0 | 1670 | 18.5 | 1.39 | 0.926 |
| Fr 7s | -3.4 | 74.7 | 5.8 | 1.45 | 0.0334 |
| Fr 6s | -26.6 | 1090 | 85.3 | 1.45 | 0.9 |
| Fr 7p | -2.3 | 33.4 | 2.51 | 1.45 | 0.0176 |
| Fr 6p | -15.8 | 890 | 66.8 | 1.45 | 0.789 |
| Fr 6d | -2.4 | 253 | 11.3 | 1.45 | 0.214 |

## Fr3Pd5, polymorph S53, ordering S27

In r²SCAN, on a 7×4×4 mesh, the Fermi level is at 3.6973 eV. The settings and the last cycles are below, and then, as a sample of VASP's projections, those of the highest filled band at the first k-point. The atoms are 10 Pd, 6 Fr, in that order.

```
ENCUT = 500
ISMEAR = 0
SIGMA = 0.1
METAGGA = R2SCAN
LORBIT = 1
RWIGS = 1.39 1.45

       N       E                     dE             d eps       ncg     rms          rms(c)
DAV:   9    -0.589427560582E+03   -0.19114E-04   -0.68311E-04 24680   0.260E-01    0.680E-02
DAV:  10    -0.589427570862E+03   -0.10280E-04   -0.10822E-04 13904   0.138E-01
   1 F= -.58942757E+03 E0= -.58940588E+03  d E =-.433724E-01

band   115 # energy    3.38420906 # occ.  1.99999046
ion      s     py     pz     px    dxy    dyz    dz2    dxz  x2-y2  fy3x2   fxyz   fyz2    fz3   fxz2   fzx2    fx3    tot
    1  0.002  0.007  0.000  0.000  0.001  0.000  0.005  0.000  0.002  0.000  0.000  0.000  0.000  0.000  0.000  0.000  0.017
    2  0.001  0.009  0.000  0.000  0.000  0.001  0.001  0.004  0.001  0.000  0.000  0.000  0.000  0.000  0.000  0.000  0.017
    3  0.000  0.009  0.000  0.000  0.000  0.000  0.002  0.009  0.001  0.000  0.000  0.000  0.000  0.000  0.000  0.000  0.022
    4  0.002  0.006  0.000  0.000  0.000  0.000  0.008  0.001  0.002  0.000  0.000  0.000  0.000  0.000  0.000  0.000  0.019
    5  0.001  0.008  0.000  0.000  0.001  0.001  0.000  0.001  0.002  0.000  0.000  0.000  0.000  0.000  0.000  0.000  0.015
    6  0.001  0.008  0.000  0.000  0.001  0.001  0.000  0.002  0.003  0.000  0.000  0.000  0.000  0.000  0.000  0.000  0.015
    7  0.002  0.006  0.000  0.000  0.000  0.000  0.009  0.001  0.002  0.000  0.000  0.000  0.000  0.000  0.000  0.000  0.020
    8  0.000  0.009  0.000  0.000  0.000  0.000  0.002  0.009  0.001  0.000  0.000  0.000  0.000  0.000  0.000  0.000  0.022
    9  0.002  0.006  0.000  0.000  0.000  0.001  0.004  0.000  0.002  0.000  0.000  0.000  0.000  0.000  0.000  0.000  0.016
   10  0.001  0.008  0.000  0.000  0.001  0.001  0.002  0.004  0.001  0.000  0.000  0.000  0.000  0.000  0.000  0.000  0.017
   11  0.008  0.003  0.000  0.000  0.000  0.000  0.000  0.000  0.001  0.000  0.000  0.000  0.000  0.000  0.000  0.000  0.012
   12  0.008  0.004  0.000  0.000  0.000  0.000  0.000  0.000  0.001  0.000  0.000  0.000  0.000  0.000  0.000  0.000  0.013
   13  0.007  0.004  0.000  0.000  0.000  0.000  0.000  0.000  0.001  0.000  0.000  0.000  0.000  0.000  0.000  0.000  0.012
   14  0.007  0.003  0.000  0.000  0.000  0.000  0.000  0.000  0.001  0.000  0.000  0.000  0.000  0.000  0.000  0.000  0.011
   15  0.007  0.003  0.000  0.000  0.000  0.000  0.000  0.000  0.001  0.000  0.000  0.000  0.000  0.000  0.000  0.000  0.011
   16  0.008  0.004  0.000  0.000  0.000  0.000  0.000  0.000  0.001  0.000  0.000  0.000  0.000  0.000  0.000  0.000  0.013
tot    0.057  0.096  0.001  0.001  0.004  0.004  0.034  0.032  0.021  0.001  0.000  0.001  0.000  0.000  0.000  0.000  0.253
```

In LAK, on a 7×4×4 mesh, the Fermi level is at 3.9071 eV. The settings and the last cycles are below, and then, as a sample of VASP's projections, those of the highest filled band at the first k-point. The atoms are 10 Pd, 6 Fr, in that order.

```
ENCUT = 500
ISMEAR = 0
SIGMA = 0.1
METAGGA = LAK
LORBIT = 1
RWIGS = 1.39 1.45

       N       E                     dE             d eps       ncg     rms          rms(c)
DAV:  11     0.598380911541E+03   -0.26900E-04   -0.28264E-04 21976   0.152E-01    0.397E-02
DAV:  12     0.598380896708E+03   -0.14833E-04   -0.55561E-05 11648   0.793E-02
   1 F= 0.59838090E+03 E0= 0.59840218E+03  d E =-.425752E-01

band   115 # energy    3.61102704 # occ.  1.99997182
ion      s     py     pz     px    dxy    dyz    dz2    dxz  x2-y2  fy3x2   fxyz   fyz2    fz3   fxz2   fzx2    fx3    tot
    1  0.002  0.006  0.000  0.000  0.001  0.000  0.007  0.000  0.002  0.000  0.000  0.000  0.000  0.000  0.000  0.000  0.018
    2  0.001  0.008  0.000  0.000  0.000  0.001  0.001  0.005  0.002  0.000  0.000  0.000  0.000  0.000  0.000  0.000  0.017
    3  0.000  0.008  0.000  0.000  0.000  0.000  0.004  0.011  0.001  0.000  0.000  0.000  0.000  0.000  0.000  0.000  0.024
    4  0.002  0.005  0.000  0.000  0.000  0.000  0.011  0.002  0.001  0.000  0.000  0.000  0.000  0.000  0.000  0.000  0.021
    5  0.001  0.007  0.000  0.000  0.001  0.001  0.000  0.001  0.002  0.000  0.000  0.000  0.000  0.000  0.000  0.000  0.014
    6  0.001  0.007  0.000  0.000  0.001  0.000  0.000  0.002  0.003  0.000  0.000  0.000  0.000  0.000  0.000  0.000  0.014
    7  0.002  0.005  0.000  0.000  0.000  0.000  0.012  0.001  0.002  0.000  0.000  0.000  0.000  0.000  0.000  0.000  0.022
    8  0.000  0.008  0.000  0.000  0.000  0.000  0.004  0.010  0.002  0.000  0.000  0.000  0.000  0.000  0.000  0.000  0.024
    9  0.002  0.005  0.000  0.000  0.001  0.001  0.006  0.000  0.002  0.000  0.000  0.000  0.000  0.000  0.000  0.000  0.017
   10  0.000  0.007  0.000  0.000  0.001  0.001  0.002  0.005  0.001  0.000  0.000  0.000  0.000  0.000  0.000  0.000  0.017
   11  0.007  0.003  0.000  0.000  0.000  0.000  0.000  0.000  0.001  0.000  0.000  0.000  0.000  0.000  0.000  0.000  0.012
   12  0.008  0.003  0.000  0.000  0.000  0.000  0.000  0.000  0.001  0.000  0.000  0.000  0.000  0.000  0.000  0.000  0.013
   13  0.007  0.003  0.000  0.000  0.000  0.000  0.000  0.000  0.001  0.000  0.000  0.000  0.000  0.000  0.000  0.000  0.012
   14  0.007  0.002  0.000  0.000  0.000  0.000  0.001  0.000  0.001  0.000  0.000  0.000  0.000  0.000  0.000  0.000  0.011
   15  0.007  0.002  0.000  0.000  0.000  0.000  0.000  0.000  0.001  0.000  0.000  0.000  0.000  0.000  0.000  0.000  0.011
   16  0.008  0.004  0.000  0.000  0.000  0.000  0.000  0.000  0.001  0.000  0.000  0.000  0.000  0.000  0.000  0.000  0.013
tot    0.055  0.082  0.001  0.001  0.005  0.005  0.049  0.037  0.022  0.001  0.000  0.001  0.000  0.000  0.000  0.000  0.259
```

The filled states of r²SCAN, per eV and atom, summed from VASP's projections with a Gaussian of standard deviation 0.15 eV, and the two spectra in barns per eV and atom, are below. Rows with next to no filled states are left out.

| Binding energy (eV) | Pd s | Pd p | Pd d | Pd f | Fr s | Fr p | Fr d | At 1.5 keV | At 6 keV |
| --- | --- | --- | --- | --- | --- | --- | --- | --- | --- |
| -0.4 | 0.000 | 0.000 | 0.003 | 0.000 | 0.000 | 0.000 | 0.000 | 43.6 | 0.622 |
| -0.2 | 0.001 | 0.002 | 0.040 | 0.000 | 0.000 | 0.001 | 0.000 | 152 | 2.14 |
| 0.0 | 0.005 | 0.009 | 0.165 | 0.001 | 0.001 | 0.002 | 0.001 | 366 | 5.07 |
| 0.2 | 0.010 | 0.017 | 0.335 | 0.001 | 0.002 | 0.003 | 0.002 | 668 | 9.07 |
| 0.4 | 0.015 | 0.025 | 0.538 | 0.002 | 0.003 | 0.004 | 0.002 | 1020 | 13.4 |
| 0.6 | 0.015 | 0.027 | 0.701 | 0.002 | 0.003 | 0.004 | 0.002 | 1410 | 18 |
| 0.8 | 0.018 | 0.028 | 0.995 | 0.003 | 0.002 | 0.003 | 0.002 | 1870 | 23.3 |
| 1.0 | 0.023 | 0.031 | 1.310 | 0.004 | 0.002 | 0.004 | 0.002 | 2340 | 29.3 |
| 1.2 | 0.041 | 0.031 | 1.426 | 0.004 | 0.003 | 0.007 | 0.005 | 2790 | 35.8 |
| 1.4 | 0.083 | 0.034 | 1.796 | 0.004 | 0.004 | 0.016 | 0.011 | 3200 | 42.4 |
| 1.6 | 0.104 | 0.036 | 1.930 | 0.004 | 0.004 | 0.021 | 0.015 | 3320 | 45.3 |
| 1.8 | 0.092 | 0.043 | 1.604 | 0.005 | 0.004 | 0.022 | 0.012 | 3080 | 42.8 |
| 2.0 | 0.069 | 0.045 | 1.340 | 0.005 | 0.005 | 0.021 | 0.008 | 2740 | 38.3 |
| 2.2 | 0.057 | 0.045 | 1.304 | 0.006 | 0.006 | 0.020 | 0.005 | 2510 | 34.8 |
| 2.4 | 0.042 | 0.041 | 1.249 | 0.006 | 0.005 | 0.016 | 0.004 | 2330 | 31.6 |
| 2.6 | 0.025 | 0.034 | 1.152 | 0.005 | 0.004 | 0.011 | 0.003 | 2120 | 27.9 |
| 2.8 | 0.016 | 0.028 | 0.940 | 0.004 | 0.002 | 0.008 | 0.002 | 1940 | 25 |
| 3.0 | 0.013 | 0.026 | 0.950 | 0.004 | 0.002 | 0.009 | 0.003 | 1980 | 25 |
| 3.2 | 0.015 | 0.028 | 1.283 | 0.005 | 0.002 | 0.012 | 0.004 | 2120 | 26.4 |
| 3.4 | 0.014 | 0.024 | 1.225 | 0.004 | 0.001 | 0.010 | 0.003 | 2030 | 25 |
| 3.6 | 0.014 | 0.021 | 0.847 | 0.003 | 0.000 | 0.006 | 0.002 | 1670 | 20.8 |
| 3.8 | 0.027 | 0.021 | 0.609 | 0.002 | 0.000 | 0.003 | 0.001 | 1390 | 18 |
| 4.0 | 0.058 | 0.025 | 0.702 | 0.003 | 0.000 | 0.004 | 0.001 | 1360 | 18.6 |
| 4.2 | 0.083 | 0.023 | 0.760 | 0.003 | 0.000 | 0.005 | 0.001 | 1420 | 20.3 |
| 4.4 | 0.100 | 0.020 | 0.783 | 0.002 | 0.000 | 0.006 | 0.001 | 1410 | 20.6 |
| 4.6 | 0.093 | 0.013 | 0.679 | 0.002 | 0.000 | 0.006 | 0.001 | 1220 | 18.3 |
| 4.8 | 0.078 | 0.007 | 0.464 | 0.001 | 0.000 | 0.005 | 0.000 | 877 | 13.7 |
| 5.0 | 0.057 | 0.003 | 0.195 | 0.000 | 0.000 | 0.004 | 0.000 | 497 | 8.46 |
| 5.2 | 0.034 | 0.001 | 0.053 | 0.000 | 0.000 | 0.003 | 0.000 | 215 | 4.19 |
| 5.4 | 0.009 | 0.000 | 0.009 | 0.000 | 0.000 | 0.001 | 0.000 | 70.3 | 1.6 |
| 5.6 | 0.001 | 0.000 | 0.001 | 0.000 | 0.000 | 0.000 | 0.000 | 16.6 | 0.429 |
| 8.6 | 0.000 | 0.000 | 0.000 | 0.000 | 0.000 | 0.013 | 0.000 | 150 | 11.2 |
| 8.8 | 0.000 | 0.000 | 0.001 | 0.000 | 0.000 | 0.212 | 0.000 | 550 | 41 |
| 9.0 | 0.002 | 0.002 | 0.006 | 0.000 | 0.000 | 1.068 | 0.000 | 1280 | 94.8 |
| 9.2 | 0.009 | 0.008 | 0.017 | 0.000 | 0.000 | 2.146 | 0.000 | 1930 | 143 |
| 9.4 | 0.014 | 0.009 | 0.017 | 0.000 | 0.000 | 2.038 | 0.000 | 2010 | 149 |
| 9.6 | 0.012 | 0.005 | 0.009 | 0.000 | 0.000 | 1.396 | 0.000 | 1510 | 112 |
| 9.8 | 0.005 | 0.002 | 0.003 | 0.000 | 0.000 | 0.604 | 0.000 | 832 | 61.9 |
| 10.0 | 0.001 | 0.000 | 0.000 | 0.000 | 0.000 | 0.083 | 0.000 | 313 | 23.3 |
| 10.2 | 0.000 | 0.000 | 0.000 | 0.000 | 0.000 | 0.003 | 0.000 | 74.2 | 5.53 |
| 25.2 | 0.000 | 0.000 | 0.000 | 0.000 | 0.002 | 0.000 | 0.000 | 109 | 8.5 |
| 25.4 | 0.000 | 0.000 | 0.000 | 0.000 | 0.094 | 0.000 | 0.000 | 453 | 35.4 |
| 25.6 | 0.000 | 0.000 | 0.000 | 0.000 | 0.966 | 0.000 | 0.000 | 1020 | 79.7 |
| 25.8 | 0.000 | 0.000 | 0.000 | 0.000 | 1.706 | 0.000 | 0.000 | 1240 | 97.3 |
| 26.0 | 0.000 | 0.000 | 0.000 | 0.000 | 0.519 | 0.000 | 0.000 | 821 | 64.2 |
| 26.2 | 0.000 | 0.000 | 0.000 | 0.000 | 0.027 | 0.000 | 0.000 | 294 | 22.9 |

The peaks at 1.5 keV are below. A peak's place in LAK is the energy that has the same share of the electrons above it.

| Phase | Binding energy (eV) | In LAK (eV) | Height (b/eV per atom) | Made of |
| --- | --- | --- | --- | --- |
| S27 | 1.6 ± <0.1 | 1.6 | 3320 | Pd d 95% |
| S27 | 9.3 ± 0.1 | 9.2 | 2060 | Fr p 98% |
| S27 | 25.8 ± 0.2 | 26.0 | 1240 | Fr s 100% |

## Fr2Pd3, a competing phase

In r²SCAN, on a 10×10×4 mesh, the Fermi level is at 3.9873 eV. The settings and the last cycles are below, and then, as a sample of VASP's projections, those of the highest filled band at the first k-point. The atoms are 3 Pd, 2 Fr, in that order.

```
ENCUT = 500
ISMEAR = 0
SIGMA = 0.1
METAGGA = R2SCAN
LORBIT = 1
RWIGS = 1.39 1.45

       N       E                     dE             d eps       ncg     rms          rms(c)
DAV:   9    -0.189427843372E+03   -0.17725E-04   -0.12261E-04 24656   0.215E-01    0.178E-02
DAV:  10    -0.189427843764E+03   -0.39225E-06   -0.17692E-05 15687   0.412E-02
   1 F= -.18942784E+03 E0= -.18942081E+03  d E =-.140657E-01

band    37 # energy    3.42716023 # occ.  2.00000000
ion      s     py     pz     px    dxy    dyz    dz2    dxz  x2-y2  fy3x2   fxyz   fyz2    fz3   fxz2   fzx2    fx3    tot
    1  0.012  0.000  0.020  0.000  0.000  0.000  0.016  0.000  0.000  0.000  0.000  0.000  0.000  0.000  0.000  0.000  0.048
    2  0.000  0.000  0.032  0.000  0.000  0.000  0.000  0.000  0.000  0.000  0.000  0.000  0.000  0.000  0.000  0.000  0.033
    3  0.012  0.000  0.020  0.000  0.000  0.000  0.016  0.000  0.000  0.000  0.000  0.000  0.000  0.000  0.000  0.000  0.048
    4  0.028  0.000  0.008  0.000  0.000  0.000  0.005  0.000  0.000  0.000  0.000  0.000  0.000  0.000  0.000  0.000  0.041
    5  0.028  0.000  0.008  0.000  0.000  0.000  0.005  0.000  0.000  0.000  0.000  0.000  0.000  0.000  0.000  0.000  0.041
tot    0.079  0.000  0.089  0.000  0.000  0.000  0.041  0.000  0.000  0.000  0.000  0.000  0.001  0.000  0.000  0.001  0.211
```

In LAK, on a 10×10×4 mesh, the Fermi level is at 4.1804 eV. The settings and the last cycles are below, and then, as a sample of VASP's projections, those of the highest filled band at the first k-point. The atoms are 3 Pd, 2 Fr, in that order.

```
ENCUT = 500
ISMEAR = 0
SIGMA = 0.1
METAGGA = LAK
LORBIT = 1
RWIGS = 1.39 1.45

       N       E                     dE             d eps       ncg     rms          rms(c)
DAV:  10     0.190742849517E+03   -0.61967E-05   -0.21711E-05 16705   0.482E-02    0.124E-02
DAV:  11     0.190742849372E+03   -0.14414E-06   -0.36517E-06 10140   0.399E-02
   1 F= 0.19074285E+03 E0= 0.19074966E+03  d E =-.136231E-01

band    37 # energy    3.64386790 # occ.  2.00000000
ion      s     py     pz     px    dxy    dyz    dz2    dxz  x2-y2  fy3x2   fxyz   fyz2    fz3   fxz2   fzx2    fx3    tot
    1  0.009  0.000  0.018  0.000  0.000  0.000  0.019  0.000  0.000  0.000  0.000  0.000  0.000  0.000  0.000  0.000  0.046
    2  0.000  0.000  0.029  0.000  0.000  0.000  0.000  0.000  0.000  0.000  0.000  0.000  0.000  0.000  0.000  0.000  0.029
    3  0.010  0.000  0.018  0.000  0.000  0.000  0.018  0.000  0.000  0.000  0.000  0.000  0.000  0.000  0.000  0.000  0.046
    4  0.028  0.000  0.007  0.000  0.000  0.000  0.005  0.000  0.000  0.000  0.000  0.000  0.000  0.000  0.000  0.000  0.040
    5  0.028  0.000  0.007  0.000  0.000  0.000  0.005  0.000  0.000  0.000  0.000  0.000  0.000  0.000  0.000  0.000  0.040
tot    0.075  0.000  0.078  0.000  0.000  0.000  0.047  0.000  0.000  0.000  0.000  0.000  0.001  0.000  0.000  0.000  0.201
```

The filled states of r²SCAN, per eV and atom, summed from VASP's projections with a Gaussian of standard deviation 0.15 eV, and the two spectra in barns per eV and atom, are below. Rows with next to no filled states are left out.

| Binding energy (eV) | Pd s | Pd p | Pd d | Pd f | Fr s | Fr p | Fr d | At 1.5 keV | At 6 keV |
| --- | --- | --- | --- | --- | --- | --- | --- | --- | --- |
| -0.4 | 0.000 | 0.000 | 0.003 | 0.000 | 0.000 | 0.000 | 0.000 | 35.7 | 0.546 |
| -0.2 | 0.001 | 0.002 | 0.036 | 0.000 | 0.001 | 0.001 | 0.000 | 117 | 1.77 |
| 0.0 | 0.004 | 0.005 | 0.115 | 0.000 | 0.002 | 0.003 | 0.001 | 278 | 4.13 |
| 0.2 | 0.008 | 0.014 | 0.249 | 0.001 | 0.003 | 0.004 | 0.002 | 524 | 7.67 |
| 0.4 | 0.020 | 0.027 | 0.432 | 0.002 | 0.004 | 0.006 | 0.003 | 839 | 11.9 |
| 0.6 | 0.027 | 0.028 | 0.532 | 0.002 | 0.003 | 0.005 | 0.003 | 1280 | 17.1 |
| 0.8 | 0.021 | 0.026 | 1.042 | 0.003 | 0.002 | 0.004 | 0.003 | 1880 | 23.5 |
| 1.0 | 0.017 | 0.024 | 1.501 | 0.004 | 0.002 | 0.003 | 0.003 | 2360 | 29 |
| 1.2 | 0.023 | 0.025 | 1.289 | 0.004 | 0.003 | 0.005 | 0.003 | 2590 | 32.7 |
| 1.4 | 0.058 | 0.035 | 1.435 | 0.004 | 0.005 | 0.012 | 0.008 | 2860 | 38 |
| 1.6 | 0.101 | 0.040 | 1.815 | 0.005 | 0.006 | 0.024 | 0.016 | 3170 | 43.7 |
| 1.8 | 0.100 | 0.037 | 1.814 | 0.005 | 0.005 | 0.029 | 0.017 | 3160 | 44.3 |
| 2.0 | 0.071 | 0.036 | 1.423 | 0.005 | 0.005 | 0.023 | 0.011 | 2760 | 38.8 |
| 2.2 | 0.050 | 0.031 | 1.149 | 0.005 | 0.006 | 0.019 | 0.007 | 2280 | 31.9 |
| 2.4 | 0.033 | 0.026 | 0.902 | 0.004 | 0.005 | 0.014 | 0.004 | 1990 | 27.5 |
| 2.6 | 0.026 | 0.034 | 0.981 | 0.004 | 0.004 | 0.012 | 0.003 | 2040 | 27.5 |
| 2.8 | 0.028 | 0.043 | 1.303 | 0.006 | 0.004 | 0.014 | 0.005 | 2300 | 30.1 |
| 3.0 | 0.022 | 0.036 | 1.347 | 0.006 | 0.003 | 0.012 | 0.004 | 2470 | 31.4 |
| 3.2 | 0.016 | 0.031 | 1.481 | 0.006 | 0.002 | 0.012 | 0.004 | 2320 | 29 |
| 3.4 | 0.013 | 0.019 | 0.967 | 0.004 | 0.001 | 0.010 | 0.003 | 1780 | 22.1 |
| 3.6 | 0.008 | 0.009 | 0.409 | 0.001 | 0.000 | 0.004 | 0.001 | 1280 | 16.1 |
| 3.8 | 0.018 | 0.017 | 0.599 | 0.002 | 0.000 | 0.005 | 0.001 | 1250 | 16.3 |
| 4.0 | 0.060 | 0.027 | 0.879 | 0.003 | 0.000 | 0.007 | 0.002 | 1480 | 20.2 |
| 4.2 | 0.101 | 0.025 | 0.880 | 0.003 | 0.000 | 0.007 | 0.002 | 1560 | 22.3 |
| 4.4 | 0.096 | 0.017 | 0.749 | 0.002 | 0.000 | 0.006 | 0.001 | 1420 | 20.9 |
| 4.6 | 0.092 | 0.010 | 0.637 | 0.002 | 0.000 | 0.006 | 0.001 | 1110 | 17 |
| 4.8 | 0.074 | 0.005 | 0.323 | 0.001 | 0.001 | 0.006 | 0.001 | 697 | 11.5 |
| 5.0 | 0.047 | 0.002 | 0.078 | 0.000 | 0.001 | 0.005 | 0.000 | 324 | 6.1 |
| 5.2 | 0.018 | 0.000 | 0.017 | 0.000 | 0.000 | 0.002 | 0.000 | 111 | 2.51 |
| 5.4 | 0.002 | 0.000 | 0.002 | 0.000 | 0.000 | 0.000 | 0.000 | 28.4 | 0.769 |
| 8.6 | 0.000 | 0.000 | 0.000 | 0.000 | 0.000 | 0.004 | 0.000 | 102 | 7.62 |
| 8.8 | 0.000 | 0.000 | 0.001 | 0.000 | 0.000 | 0.120 | 0.000 | 423 | 31.5 |
| 9.0 | 0.001 | 0.001 | 0.005 | 0.000 | 0.000 | 0.814 | 0.000 | 1090 | 80.7 |
| 9.2 | 0.005 | 0.006 | 0.015 | 0.000 | 0.000 | 1.935 | 0.000 | 1810 | 134 |
| 9.4 | 0.013 | 0.010 | 0.021 | 0.000 | 0.000 | 2.142 | 0.000 | 2070 | 153 |
| 9.6 | 0.015 | 0.007 | 0.012 | 0.000 | 0.001 | 1.578 | 0.000 | 1770 | 131 |
| 9.8 | 0.010 | 0.003 | 0.006 | 0.000 | 0.000 | 1.102 | 0.000 | 1180 | 87.8 |
| 10.0 | 0.003 | 0.001 | 0.001 | 0.000 | 0.000 | 0.329 | 0.000 | 580 | 43.2 |
| 10.2 | 0.000 | 0.000 | 0.000 | 0.000 | 0.000 | 0.025 | 0.000 | 187 | 14 |
| 25.4 | 0.000 | 0.000 | 0.000 | 0.000 | 0.031 | 0.000 | 0.000 | 321 | 25.1 |
| 25.6 | 0.000 | 0.000 | 0.000 | 0.000 | 0.575 | 0.000 | 0.000 | 888 | 69.4 |
| 25.8 | 0.000 | 0.000 | 0.000 | 0.000 | 1.832 | 0.000 | 0.000 | 1330 | 104 |
| 26.0 | 0.000 | 0.000 | 0.000 | 0.000 | 1.002 | 0.000 | 0.000 | 1080 | 84.3 |
| 26.2 | 0.000 | 0.000 | 0.000 | 0.000 | 0.094 | 0.000 | 0.000 | 473 | 37 |
| 26.4 | 0.000 | 0.000 | 0.000 | 0.000 | 0.002 | 0.000 | 0.000 | 112 | 8.77 |

The peaks at 1.5 keV are below. A peak's place in LAK is the energy that has the same share of the electrons above it.

| Phase | Binding energy (eV) | In LAK (eV) | Height (b/eV per atom) | Made of |
| --- | --- | --- | --- | --- |
| Fr2Pd3 | 1.7 ± <0.1 | 1.7 | 3220 | Pd d 94% |
| Fr2Pd3 | 3.0 ± <0.1 | 3.0 | 2470 | Pd d 96% |
| Fr2Pd3 | 4.2 ± 0.1 | 4.1 | 1560 | Pd d 94% |
| Fr2Pd3 | 9.4 ± 0.1 | 9.3 | 2070 | Fr p 98% |
| Fr2Pd3 | 25.8 ± 0.1 | 25.9 | 1330 | Fr s 100% |

## Pd, a competing phase

In r²SCAN, on a 16×16×16 mesh, the Fermi level is at 8.3167 eV. The settings and the last cycles are below, and then, as a sample of VASP's projections, those of the highest filled band at the first k-point. The atoms are 1 Pd, in that order.

```
ENCUT = 500
ISMEAR = 0
SIGMA = 0.1
METAGGA = R2SCAN
LORBIT = 1
RWIGS = 1.39

       N       E                     dE             d eps       ncg     rms          rms(c)
DAV:   6    -0.214683725207E+02   -0.16997E-05   -0.51639E-06  7104   0.273E-02    0.125E-02
DAV:   7    -0.214683722696E+02    0.25108E-06   -0.62658E-08  3560   0.408E-03
   1 F= -.21468372E+02 E0= -.21463022E+02  d E =-.106996E-01

band    10 # energy    6.99837638 # occ.  2.00000000
ion      s     py     pz     px    dxy    dyz    dz2    dxz  x2-y2  fy3x2   fxyz   fyz2    fz3   fxz2   fzx2    fx3    tot
    1  0.000  0.000  0.000  0.000  0.000  0.000  0.958  0.000  0.000  0.000  0.000  0.000  0.000  0.000  0.000  0.000  0.958
```

In LAK, on a 16×16×16 mesh, the Fermi level is at 8.6629 eV. The settings and the last cycles are below, and then, as a sample of VASP's projections, those of the highest filled band at the first k-point. The atoms are 1 Pd, in that order.

```
ENCUT = 500
ISMEAR = 0
SIGMA = 0.1
METAGGA = LAK
LORBIT = 1
RWIGS = 1.39

       N       E                     dE             d eps       ncg     rms          rms(c)
DAV:   7     0.259306124778E+02   -0.10067E-05   -0.46928E-07  4248   0.120E-02    0.747E-03
DAV:   8     0.259306134416E+02    0.96387E-06   -0.45460E-07  4048   0.107E-02
   1 F= 0.25930613E+02 E0= 0.25935776E+02  d E =-.103247E-01

band    10 # energy    7.32776695 # occ.  2.00000000
ion      s     py     pz     px    dxy    dyz    dz2    dxz  x2-y2  fy3x2   fxyz   fyz2    fz3   fxz2   fzx2    fx3    tot
    1  0.000  0.000  0.000  0.000  0.000  0.000  0.000  0.000  0.958  0.000  0.000  0.000  0.000  0.000  0.000  0.000  0.958
```

The filled states of r²SCAN, per eV and atom, summed from VASP's projections with a Gaussian of standard deviation 0.15 eV, and the two spectra in barns per eV and atom, are below. Rows with next to no filled states are left out.

| Binding energy (eV) | Pd s | Pd p | Pd d | Pd f | At 1.5 keV | At 6 keV |
| --- | --- | --- | --- | --- | --- | --- |
| -0.4 | 0.000 | 0.000 | 0.014 | 0.000 | 260 | 2.93 |
| -0.2 | 0.001 | 0.002 | 0.245 | 0.001 | 898 | 10.1 |
| 0.0 | 0.004 | 0.007 | 1.152 | 0.003 | 1930 | 21.7 |
| 0.2 | 0.005 | 0.012 | 1.834 | 0.006 | 2770 | 31.4 |
| 0.4 | 0.010 | 0.019 | 1.754 | 0.008 | 3010 | 34.4 |
| 0.6 | 0.018 | 0.033 | 1.518 | 0.008 | 2850 | 33.1 |
| 0.8 | 0.019 | 0.037 | 1.365 | 0.009 | 2710 | 31.8 |
| 1.0 | 0.014 | 0.036 | 1.521 | 0.011 | 2730 | 32.1 |
| 1.2 | 0.014 | 0.038 | 1.464 | 0.010 | 2860 | 33.6 |
| 1.4 | 0.018 | 0.050 | 1.736 | 0.013 | 2990 | 35.3 |
| 1.6 | 0.017 | 0.051 | 1.689 | 0.012 | 2960 | 35.2 |
| 1.8 | 0.023 | 0.056 | 1.396 | 0.010 | 2790 | 33.8 |
| 2.0 | 0.030 | 0.077 | 1.435 | 0.011 | 2740 | 33.6 |
| 2.2 | 0.028 | 0.074 | 1.429 | 0.010 | 2920 | 35.8 |
| 2.4 | 0.027 | 0.073 | 1.750 | 0.011 | 3350 | 40.8 |
| 2.6 | 0.040 | 0.093 | 2.273 | 0.012 | 3700 | 45.2 |
| 2.8 | 0.047 | 0.088 | 2.012 | 0.011 | 3570 | 43.8 |
| 3.0 | 0.035 | 0.073 | 1.587 | 0.009 | 3100 | 38.1 |
| 3.2 | 0.027 | 0.057 | 1.362 | 0.008 | 2700 | 33.1 |
| 3.4 | 0.025 | 0.056 | 1.333 | 0.009 | 2500 | 30.6 |
| 3.6 | 0.023 | 0.063 | 1.285 | 0.008 | 2390 | 29.5 |
| 3.8 | 0.025 | 0.068 | 1.225 | 0.007 | 2300 | 28.7 |
| 4.0 | 0.035 | 0.062 | 1.135 | 0.006 | 2270 | 28.8 |
| 4.2 | 0.053 | 0.057 | 1.201 | 0.006 | 2400 | 31.2 |
| 4.4 | 0.097 | 0.062 | 1.418 | 0.007 | 2660 | 35.9 |
| 4.6 | 0.157 | 0.065 | 1.597 | 0.007 | 2830 | 39.7 |
| 4.8 | 0.193 | 0.058 | 1.497 | 0.006 | 2670 | 39 |
| 5.0 | 0.197 | 0.044 | 1.118 | 0.003 | 2150 | 33.1 |
| 5.2 | 0.165 | 0.027 | 0.715 | 0.002 | 1460 | 23.9 |
| 5.4 | 0.106 | 0.015 | 0.315 | 0.001 | 813 | 14.8 |
| 5.6 | 0.083 | 0.012 | 0.077 | 0.000 | 364 | 8.17 |
| 5.8 | 0.056 | 0.007 | 0.012 | 0.000 | 143 | 4.63 |
| 6.0 | 0.046 | 0.005 | 0.003 | 0.000 | 66.5 | 3.17 |
| 6.2 | 0.049 | 0.004 | 0.002 | 0.000 | 45 | 2.6 |
| 6.4 | 0.035 | 0.003 | 0.001 | 0.000 | 35 | 2.15 |
| 6.6 | 0.032 | 0.002 | 0.000 | 0.000 | 27 | 1.71 |
| 6.8 | 0.025 | 0.001 | 0.000 | 0.000 | 19.8 | 1.28 |
| 7.0 | 0.014 | 0.000 | 0.000 | 0.000 | 12.3 | 0.806 |

The peaks at 1.5 keV are below. A peak's place in LAK is the energy that has the same share of the electrons above it.

| Phase | Binding energy (eV) | In LAK (eV) | Height (b/eV per atom) | Made of |
| --- | --- | --- | --- | --- |
| Pd | 0.4 ± <0.1 | 0.4 | 3010 | Pd d 99% |
| Pd | 1.5 ± <0.1 | 1.5 | 3000 | Pd d 98% |
| Pd | 2.7 ± 0.1 | 2.6 | 3700 | Pd d 97% |
| Pd | 4.6 ± 0.1 | 4.5 | 2830 | Pd d 94% |

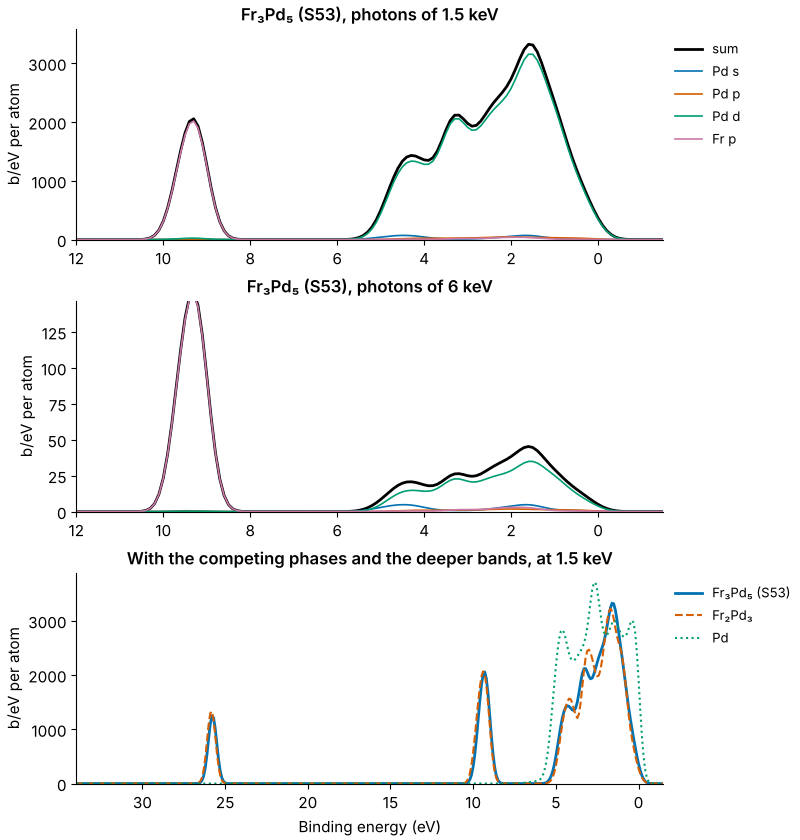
The valence photoemission of Fr3Pd5 (S53) in r²SCAN without spin–orbit coupling, by orbital at two photon energies, and beside its competing phases. Each crystal's energies are counted from its own valence top, or Fermi level if it has no gap, and lines are drawn 0.6 eV wide. The first two panels are scaled to the upper band, so a deeper peak may run off them.

## Wall times

Each is the whole time from the start to the converged result. Like runs can differ several times over from one machine to another.

```
VASP, r²SCAN, valence states, Fr3Pd5 (S27), 16 atoms, 500 eV, 7×4×4 k-points: 11.8 min on 16 virtual CPU cores (AMD EPYC)
VASP, LAK, valence states, Fr3Pd5 (S27), 16 atoms, 500 eV, 7×4×4 k-points: 27.1 min on 16 virtual CPU cores (AMD EPYC)
VASP, r²SCAN, valence states, Fr2Pd3, 5 atoms, 500 eV, 10×10×4 k-points: 2.6 min on 16 virtual CPU cores (AMD EPYC)
VASP, LAK, valence states, Fr2Pd3, 5 atoms, 500 eV, 10×10×4 k-points: 4.2 min on 16 virtual CPU cores (AMD EPYC)
VASP, r²SCAN, valence states, Pd, 1 atoms, 500 eV, 16×16×16 k-points: 0.23 min on 16 virtual CPU cores (AMD EPYC)
VASP, LAK, valence states, Pd, 1 atoms, 500 eV, 16×16×16 k-points: 0.40 min on 16 virtual CPU cores (AMD EPYC)
```
